# The orderings of Sn2B2OF8 on framework F1

The nominal charges in Sn2B2OF8 are Sn +2, B +3, O -2 and F -1. This lists ways in which its elements can be arranged on one framework, each relaxed, atoms and cell together. These energies come from a learned interatomic potential, not from DFT, and are for static structures at zero pressure.

Framework F1 was taken from state S3. In its cell of 52 atoms, O and F share sites, which gives 58905 arrangements. With the shared sites taken as alike it has space group P1, and 2 symmetry operations map the cell on itself. 1393 distinct ones were relaxed. A lattice cluster expansion proposed most of them, by importance sampling, but every energy is the potential's own. In 357 the atoms left the framework as they relaxed.

The mean cell, in Å and degrees: a 7.447, b 9.560, c 11.636, α 111.5, β 87.9, γ 96.2
Its other atoms, in fractional coordinates:
Sn 0.212 0.190 0.998
Sn 0.764 0.075 0.470
Sn 0.799 0.813 0.018
Sn 0.736 0.428 0.048
Sn 0.726 0.689 0.492
Sn 0.265 0.570 0.967
Sn 0.309 0.319 0.530
Sn 0.236 0.925 0.544
B 0.472 0.853 0.786
B 0.838 0.060 0.773
B 0.051 0.650 0.731
B 0.682 0.435 0.744
B 0.980 0.350 0.287
B 0.339 0.555 0.269
B 0.539 0.146 0.235
B 0.188 0.933 0.237
The shared sites:
1 0.721 0.878 0.730
2 0.804 0.627 0.790
3 0.414 0.986 0.798
4 0.420 0.737 0.685
5 0.768 0.106 0.690
6 0.017 0.042 0.758
7 0.108 0.769 0.827
8 0.111 0.518 0.723
9 0.749 0.400 0.833
10 0.742 0.372 0.629
11 0.791 0.126 0.892
12 0.434 0.342 0.980
13 0.600 0.864 0.475
14 0.012 0.325 0.390
15 0.457 0.140 0.531
16 0.503 0.445 0.750
17 0.622 0.653 0.048
18 0.528 0.168 0.128
19 0.228 0.379 0.226
20 0.316 0.125 0.281
21 0.922 0.483 0.302
22 0.927 0.235 0.187
23 0.271 0.606 0.188
24 0.519 0.540 0.258
25 0.601 0.265 0.332
26 0.607 0.017 0.225
27 0.253 0.902 0.329
28 0.256 0.873 0.125
29 0.287 0.622 0.388
30 0.935 0.846 0.473
31 0.096 0.359 0.967
32 0.498 0.829 0.889
33 0.970 0.641 0.026
34 0.012 0.947 0.240
35 0.118 0.154 0.552
36 0.026 0.668 0.625

Each line gives the elements on the shared sites in that order, the space group before relaxing if it isn't P1, the number of arrangements that symmetry makes the same as this one, the relaxed volume in Å³/atom, and the energy in meV per atom above the lowest state of Sn2B2OF8 that the search found. These are the 100 lowest of the 1393, in no order.

O F F F F F F F F F F F F F F O F F F O F F F F O F F F F F F F F F F F, ×2, 13.61, +33.2
O O F F F F F F F F F F F F F F F F F O F F F F F F F F F F O F F F F F, ×2, 14.12, +30.2
O O F F F F F F F F F F F F F F F F O F F F F F F F F F F O F F F F F F, ×2, 13.95, +29.9
O F F F F F F F F F F F F F F F F F O O F F F F F F O F F F F F F F F F, ×2, 13.88, +36.2
O O F F F F F F F F F F F F F F F F F O F F F F F F F F O F F F F F F F, ×2, 13.81, +24.8
O O F F F F F F F F F O F F F F F F O F F F F F F F F F F F F F F F F F, ×2, 13.90, +32.0
F O F F F F F F F F F F F F F F F F O O F F F F F F F F F F F F O F F F, ×2, 14.05, +28.8
O O F F F F F F F F F F F F F F F F F O F F F F F O F F F F F F F F F F, ×2, 13.78, +33.1
O O F F F F F F F F F F F F F F F F O F O F F F F F F F F F F F F F F F, ×2, 13.66, +37.0
F O F F F F O F F F F F F F F F F F O F F F F F F F F F F F F F F F O F, ×2, 14.03, +32.9
O O F F F F F F F F F F F F F F F F F O F F F O F F F F F F F F F F F F, ×2, 13.86, +20.1
F F O O F F F F F F F F F F F F F F F O F F F F O F F F F F F F F F F F, ×2, 13.71, +28.7
O O F F F F F F F F F F F F F F F F O F F F F F F F F F F F F F O F F F, ×2, 13.94, +31.2
F O F F F F O F F F F F F F F F F F O F F F F F F F F O F F F F F F F F, ×2, 13.82, +32.9
O O F F F F F F F F F F F F F F F O F O F F F F F F F F F F F F F F F F, ×2, 13.95, +28.7
O F F F F F F F F F F F F F F F F F O F F O F F F F F F F F O F F F F F, ×2, 14.03, +36.1
O F F F F F F F F F F F F F F F F F O O F F F F F F F F F F O F F F F F, ×2, 14.07, +28.9
O O F F F F F F F F F F F F F F F F F O F F F F F F O F F F F F F F F F, ×2, 13.97, +35.5
O O F F F F F F F F F F F F F F F F O O F F F F F F F F F F F F F F F F, ×1, 13.70, +0.9
O F F F F F F F F F F F F F F F F F O O F F F F F O F F F F F F F F F F, ×2, 13.73, +22.1
F O F F F F F F F F F F F F F O F F O O F F F F F F F F F F F F F F F F, ×2, 13.74, +33.4
O F F F F F O O F F F F F F F F F F O F F F F F F F F F F F F F F F F F, ×2, 14.10, +33.6
F F F F F F O F F F F F F F F F F F O O F F F F F F F F F F F F F F F O, ×2, 14.32, +36.7
O F F O F F F O F F F F F F F F F F O F F F F F F F F F F F F F F F F F, ×2, 13.63, +35.6
O O F F F F F F F F F F F O F F F F O F F F F F F F F F F F F F F F F F, ×2, 13.90, +33.1
O O F F O F F F F F F F F F F F F F F O F F F F F F F F F F F F F F F F, ×2, 14.03, +33.6
O F F F F F F F F F F F F F F F F O O O F F F F F F F F F F F F F F F F, ×2, 13.85, +28.5
O O F F F F F F F F F F F F F F F F O F F F O F F F F F F F F F F F F F, ×2, 13.86, +38.0
F O F F O F F F F F F F F F F F F F O O F F F F F F F F F F F F F F F F, ×2, 14.00, +20.3
O F F F F F O O F F F F F F F F F F F F F F F F O F F F F F F F F F F F, ×2, 14.10, +36.1
O F F F F F F F F F F F F F F F F O F O F F F F O F F F F F F F F F F F, ×2, 13.84, +36.8
O O F F F F F F F F F F O F F F F F F O F F F F F F F F F F F F F F F F, ×2, 14.00, +28.9
O O F F F F F F F F F F F F F F F F F O F F F F O F F F F F F F F F F F, ×2, 13.50, +11.1
O O F F F F F F F F F F F O F F F F F O F F F F F F F F F F F F F F F F, ×2, 13.80, +19.1
O F F F F F F F F F F F F F F F F F O O F F F F F F F F F F F F O F F F, ×2, 14.08, +30.3
O F F F F F F F F F F F F F F F F F O O F O F F F F F F F F F F F F F F, ×2, 13.99, +31.9
O O F F F F F F F F F F F F F O F F F O F F F F F F F F F F F F F F F F, ×2, 13.72, +31.0
F O F F F F F F F F F F F F F F F F O O F F F F F F O F F F F F F F F F, ×2, 13.99, +35.6
O O F F F F F F F F F F F F F F F F F O O F F F F F F F F F F F F F F F, ×2, 13.84, +23.7
F O F F F F F F F F F F F F F F F O O O F F F F F F F F F F F F F F F F, ×2, 13.88, +29.8
F O F F F F O O F F F F F F F F F F O F F F F F F F F F F F F F F F F F, ×2, 13.71, +31.7
O O O F F F F F F F F F F F F F F F F F F F F F F F F F F F F F F O F F, ×2, 14.00, +37.4
O F F F F F F F F F F F O F F F F F O O F F F F F F F F F F F F F F F F, ×2, 13.99, +31.3
O O F F F F F F F F F F F F F O F F F F F O F F F F F F F F F F F F F F, ×2, 14.24, +35.0, left the framework
O O F F F F F F F F F F F F F F F F F O F F F F F F F F F O F F F F F F, ×2, 14.05, +26.9
O O F F F F F F F F F F F F F F F F O F F F F F F F F F O F F F F F F F, ×2, 13.81, +35.9
O O F F F F F F F F F O F F F F F F F O F F F F F F F F F F F F F F F F, ×2, 14.05, +26.8
O F F F F F F F F F F F F O F F F F O O F F F F F F F F F F F F F F F F, ×2, 13.71, +37.3
O O F F F F F F F F F F F F F F F F F O F F F F F F F F F F F F O F F F, ×2, 14.12, +28.4
O O F F F F F F F F F F F F F F F F F O F O F F F F F F F F F F F F F F, ×2, 13.96, +20.4
O O F F F F F F F F F F F F F F F O O F F F F F F F F F F F F F F F F F, ×2, 13.69, +19.7
O F F F F F F F F F F F F F F O F F O O F F F F F F F F F F F F F F F F, ×2, 13.64, +25.0
O F F F F F F F F F F F F F F F F F O O F F O F F F F F F F F F F F F F, ×2, 14.03, +35.4
O F F F F F F F F F F F F F F F F F O F O O F F F F F F F F F F F F F F, ×2, 14.19, +30.5
O F F F F F F F F F F F F F F F F O O F F F F F F O F F F F F F F F F F, ×2, 13.84, +37.8
F O F F F F F F F F F F F F F F F F O O F F F F F F F F O F F F F F F F, ×2, 13.86, +33.7
F O F F F F F F F F F F F F F F F F F O F F F F O F F F F F F F O F F F, ×2, 14.00, +36.2
O O F F F F F F F F F F F F F F F F O F F F F O F F F F F F F F F F F F, ×2, 13.64, +35.7
O O F F F O F F F F F F F F F F F F F F F F F F F O F F F F F F F F F F, ×2, 14.26, +38.1
O O O F F F F F F F F F F F F F F F O F F F F F F F F F F F F F F F F F, ×2, 13.66, +32.8
O F F F F F F F F F F F F F F F F F F O F F F F O F F F F F F F F F O F, ×2, 13.81, +37.1
O F F F F F F O F F F F F F F F F F O O F F F F F F F F F F F F F F F F, ×2, 13.79, +20.0
O F F F F F F F F F F F F F F F O F O O F F F F F F F F F F F F F F F F, ×2, 14.05, +26.9
F O F O F F F F F F F F F F F F F F O F F F F F O F F F F F F F F F F F, ×2, 14.71, +32.8
O F F O F F F F F F F F F F F F F F O F F F F F F O F F F F F F F F F F, ×2, 13.75, +22.5
O O F F F F O F F F F F F F F F F F O F F F F F F F F F F F F F F F F F, ×2, 13.88, +35.4
O F F F F F F F O F F F F F F F F F F O F F F F O F F F F F F F F F F F, ×2, 13.85, +28.7
F O F F O O F F F F F F F F F F F F F O F F F F F F F F F F F F F F F F, ×2, 14.24, +33.6
F O F F F O F F F F F F F F F F F F O F F F F F O F F F F F F F F F F F, ×2, 14.23, +35.0
O F F F F F O F F F F F F O F F F F F O F F F F F F F F F F F F F F F F, ×2, 14.06, +35.4
O F F F F F O F F F F F F F F F F F F O F F F F O F F F F F F F F F F F, ×2, 13.92, +25.0
F O F F F O F F F F F F F F F F F F O F F F O F F F F F F F F F F F F F, ×2, 14.01, +24.9, left the framework
F O F F F F F F F F F F F F F F F F O O F F F F F F F O F F F F F F F F, ×2, 13.92, +36.8
O O F F F F F O F F F F F F F F F F F O F F F F F F F F F F F F F F F F, ×2, 13.65, +33.5
O O F F F O F F F F F F F F F F F F O F F F F F F F F F F F F F F F F F, ×2, 13.73, +31.7
O O F F F F F F F F F F F F F F O F F O F F F F F F F F F F F F F F F F, ×2, 14.03, +28.5
O O F F F F F F F F F F F F F F F F O F F F F F F F F O F F F F F F F F, ×2, 13.89, +24.8
O O F F F F F O F F F F F F F F F F F F F F F F F F O F F F F F F F F F, ×2, 14.12, +34.8
F O O F F F F F F F F F F F F F F O O F F F F F F F F F F F F F F F F F, ×2, 13.94, +35.9
O O F F F O F F F F F F F F F F F F F O F F F F F F F F F F F F F F F F, ×2, 13.91, +22.6
O F F F F F O F F F F F F F F F F F O F F F F F O F F F F F F F F F F F, ×1, 14.37, +31.0, left the framework
O O F F F F F F F F F F F F F F F F F O F F F F F F F F F F F F F F O F, ×2, 14.03, +28.4
O F F F F F O F F F F F F F F F F F O O F F F F F F F F F F F F F F F F, ×2, 14.00, +17.6
F O F F F F O F F F F F F F F F F F O F F F F O F F F F F F F F F F F F, ×2, 13.66, +37.1
O O F F F F F F F F F F F F F F F F F F F F F F O F F F F F F F F O F F, ×2, 13.88, +32.3
F O F F F F O F F F F F F F F F F F F O F O F F F F F F F F F F F F F F, ×2, 13.96, +30.3
O F F O F F F F F F F F F F F F F F O O F F F F F F F F F F F F F F F F, ×2, 13.54, +10.1
F O F F F F F F F O F F F F F F F F O O F F F F F F F F F F F F F F F F, ×2, 14.01, +34.8
O F F F F F F F F F F F F F F F F F F O F F F F O F F F F F F F F F F O, ×2, 13.51, +29.1
O F F F F F F F O F F F F F F F F F O O F F F F F F F F F F F F F F F F, ×2, 14.03, +19.6
O F F F F F F F F F F F F F F F F F O O F F F F F F F F F F F F F O F F, ×2, 13.70, +22.9
O O O F F F F F F F F F F F F F F F F O F F F F F F F F F F F F F F F F, ×2, 13.84, +21.7
O F F F F F F F F F F F F F F F F F O O F F F F F F F F F F F F F F O F, ×2, 13.97, +29.0
O O F F F F O F F F F F F F F F F F F O F F F F F F F F F F F F F F F F, ×2, 14.05, +31.2
O O F F F F F F F F F F F F F F F F F O F F F F F F F F F F F O F F F F, ×2, 13.87, +31.9
F O F F F F O F F F F F F F F F F F F O F F F F O F F F F F F F F F F F, ×1, 13.34, +17.0
F O F F F F F F F F F F F F F F F F F O F F F F O F F F F F F O F F F F, ×2, 13.67, +26.1
O O F O F F F F F F F F F F F F F F F O F F F F F F F F F F F F F F F F, ×2, 13.89, +37.0
F O F F F F O F F F F F F F F O F F F O F F F F F F F F F F F F F F F F, ×2, 13.81, +37.2
O F F F F F F F F F F F F F F F F F O O F F F F F F F O F F F F F F F F, ×2, 13.84, +34.3

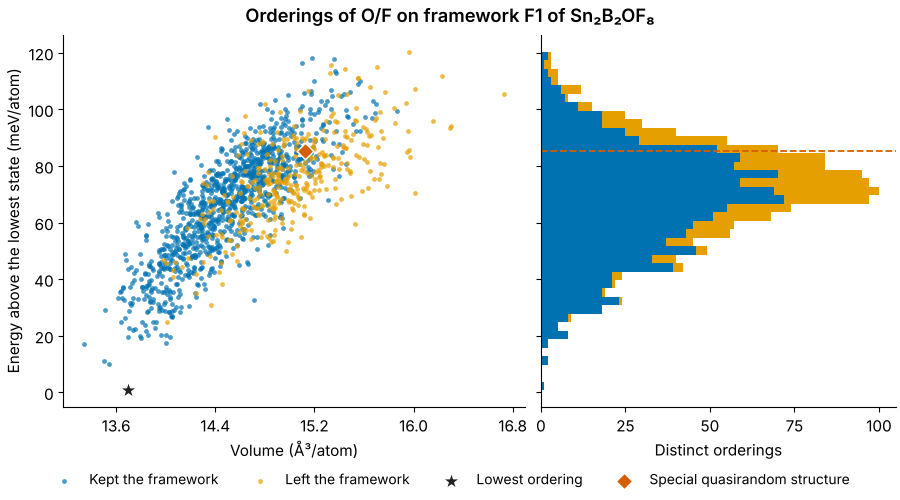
A sample of 1,393 orderings of O/F in the 52-atom cell of framework F1, weighted towards low energies, lies from +0.9 to +120.4 meV/atom once relaxed. The special quasirandom structure lies at +85.2. In 357 the atoms left the framework.
